# The electronic properties of each polymorph of Co3Mo5F26

The nominal charges in Co3Mo5F26 are Co +2, Mo +4 and F -1. A search with a learned interatomic potential found its low states, of which a few were chosen to stand for the rest. The states were relaxed in DFT (VASP 6.6.1, r²SCAN+rVV10, PAW, a cutoff of 600 eV, no spin-orbit coupling and no U), keeping their symmetry. They were picked by the potential's energies, as the lowest states of the close polymorphs and of some unlike ones, with samples of the orderings, so some low states are left out. The relaxations used a coarser k-mesh than the final energies and bands. Spins started parallel, so other magnetic orders weren't tried here. A structure is given by its space group, its conventional cell in Å and degrees, and one atom of each site, with its Wyckoff position and fractional coordinates. Wave vectors and meshes refer to the primitive cell that was calculated, which isn't always the one printed. An atom's neighbours are those within 1.2 times the distance of its nearest, with each distance scaled by the two atoms' covalent radii, and any within the sum of those radii.

The states, with their space group (at a looser tolerance than in the listed structures), their energy in meV per atom above the lowest in DFT and in the learned potential, their volume in Å³/atom, and their r²SCAN+rVV10 gap in eV:
S45 (an ordered state), P1: 0.0, +9.3, 12.36, 0.46, spin-polarised
S73 (an ordered state), P1: +1.9, +11.1, 12.44, 0.41, spin-polarised
F1-1 (one ordering of polymorph F1), P-1: +2.4, 0.0, 12.82, 0.10, spin-polarised
F2-1 (one ordering of polymorph F2), P1: +2.8, +6.5, 12.61, 0.44, spin-polarised
S52 (an ordered state), Cm: +3.0, +9.9, 12.74, 0.23, spin-polarised
S38 (an ordered state), Cm: +3.6, +9.1, 12.78, 0.26, spin-polarised
F3-1 (one ordering of polymorph F3), P1: +4.7, +7.0, 13.29, 0.66, spin-polarised
F1-2 (an ordering of polymorph F1), P1: +5.7, +9.8, 12.96, 0.05, not fully relaxed, spin-polarised
F3-2 (an ordering of polymorph F3), P1: +7.0, +10.2, 12.97, 0.58, spin-polarised
S323 (an ordered state), P1: +11.5, +20.0, 13.03, 0.16, spin-polarised
S197 (an ordered state), P1: +14.1, +16.0, 13.47, 0.29, spin-polarised
S224 (an ordered state), P1: +14.9, +17.1, 13.27, 0.68, spin-polarised
F2-2 (an ordering of polymorph F2), Cm: +17.5, +24.0, 12.70, metal, spin-polarised
S607 (an ordered state), P1: +21.5, +32.5, 12.70, 0.52, spin-polarised
F1-SQS (a special quasirandom structure of polymorph F1), P1: +21.9, +32.6, 12.50, metal, spin-polarised
S587 (an ordered state), P1: +23.9, +31.4, 12.84, 0.75, spin-polarised
S546 (an ordered state), P1: +25.5, +28.5, 13.24, 0.43, spin-polarised
S772 (an ordered state), P1: +34.1, +39.2, 13.27, 0.52, spin-polarised
DFT failed for 1 more state: 1 ran out of time.

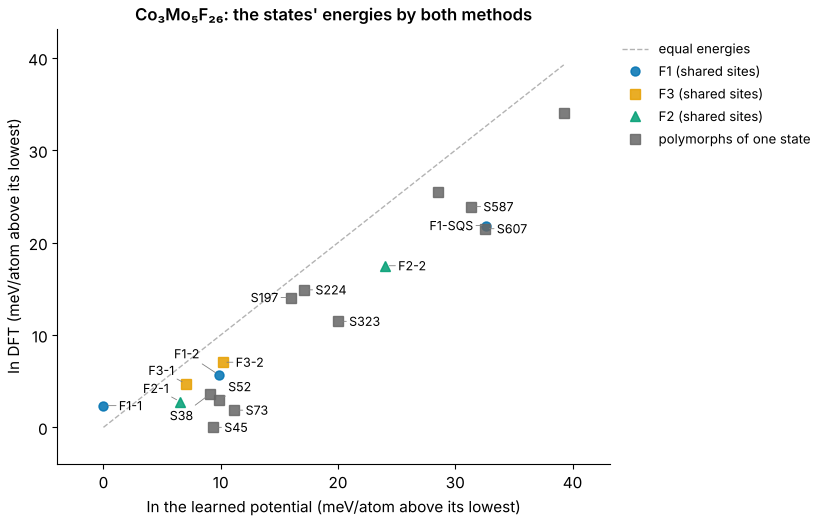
The static energies of the 18 states calculated in r²SCAN+rVV10 against the learned potential's, by polymorph. DFT puts S45 lowest, and the potential's lowest of these, F1-1, 2.4 meV/atom above it. After a common shift the two differ by 3.5 meV/atom, as a root mean square.

## Each polymorph's properties

Each polymorph has its own properties, averaged over its own orderings and no others. An ordering's share is the potential's, for all the orderings that it stands for, times the Boltzmann factor of what DFT changes in the energy of its cell. Where one ordering's DFT energy is rough, its polymorph keeps the potential's shares, and DFT moves no weight. An error of 1 meV per atom in a large cell is several kT, so DFT's shares can fall on one ordering by chance, and the average under the potential's own shares follows in brackets. The spread is that over the orderings. The polymorphs' properties are for static structures, with no thermal expansion and no shift of the gap by vibrations.

Polymorph S45, which is taken as one ordered structure:
volume: 12.36 Å³/atom
r²SCAN+rVV10 gap: 0.462 eV
r²SCAN+rVV10 direct gap: 0.500 eV
net moment: 0.559 μB/atom
mean inverse hole mass: 0.13 per electron mass
mean inverse electron mass: 0.06 per electron mass

Polymorph S73, which is taken as one ordered structure:
volume: 12.44 Å³/atom
r²SCAN+rVV10 gap: 0.408 eV
r²SCAN+rVV10 direct gap: 0.464 eV
net moment: 0.559 μB/atom
mean inverse hole mass: 0.15 per electron mass
mean inverse electron mass: 0.07 per electron mass

Polymorph F1 at 100 K: F1-1 100%. That is 1.0 effective orderings, and the weights are the potential's.
volume: 12.82 Å³/atom
r²SCAN+rVV10 gap: 0.097 eV
r²SCAN+rVV10 direct gap: 0.118 eV
net moment: 0.559 μB/atom
mean inverse hole mass: 0.19 per electron mass
mean inverse electron mass: 0.14 per electron mass

Polymorph F1 at 200 K: F1-1 100%. That is 1.0 effective orderings, and the weights are the potential's.
volume: 12.82 Å³/atom
r²SCAN+rVV10 gap: 0.097 eV
r²SCAN+rVV10 direct gap: 0.118 eV
net moment: 0.559 μB/atom
mean inverse hole mass: 0.19 per electron mass
mean inverse electron mass: 0.14 per electron mass

Polymorph F1 at 300 K: F1-1 100%. That is 1.0 effective orderings, and the weights are the potential's.
volume: 12.82 Å³/atom, spread 0.00 (12.82)
r²SCAN+rVV10 gap: 0.097 eV, spread 0.000 (0.097)
r²SCAN+rVV10 direct gap: 0.118 eV, spread 0.000 (0.118)
net moment: 0.559 μB/atom
mean inverse hole mass: 0.19 per electron mass, spread 0.00 (0.19)
mean inverse electron mass: 0.14 per electron mass, spread 0.00 (0.14)

Polymorph F1 at 450 K: F1-1 100%. That is 1.0 effective orderings, and the weights are the potential's.
volume: 12.82 Å³/atom, spread 0.00 (12.82)
r²SCAN+rVV10 gap: 0.097 eV, spread 0.001 (0.097)
r²SCAN+rVV10 direct gap: 0.118 eV, spread 0.001 (0.118)
net moment: 0.559 μB/atom
mean inverse hole mass: 0.19 per electron mass, spread 0.00 (0.19)
mean inverse electron mass: 0.14 per electron mass, spread 0.00 (0.14)

Polymorph F1 at 600 K: F1-1 100%. That is 1.0 effective orderings, and the weights are the potential's.
volume: 12.82 Å³/atom, spread 0.01 (12.82)
r²SCAN+rVV10 gap: 0.097 eV, spread 0.003 (0.097)
r²SCAN+rVV10 direct gap: 0.118 eV, spread 0.001 (0.118)
net moment: 0.559 μB/atom
mean inverse hole mass: 0.18 per electron mass, spread 0.01 (0.18)
mean inverse electron mass: 0.14 per electron mass, spread 0.01 (0.14)

Polymorph F1 at 750 K: F1-1 99%, F1-2 1.1%. That is 1.0 effective orderings, and the weights are the potential's.
volume: 12.82 Å³/atom, spread 0.01 (12.82)
r²SCAN+rVV10 gap: 0.097 eV, spread 0.005 (0.097)
r²SCAN+rVV10 direct gap: 0.118 eV, spread 0.003 (0.118)
net moment: 0.559 μB/atom
mean inverse hole mass: 0.18 per electron mass, spread 0.01 (0.18)
mean inverse electron mass: 0.14 per electron mass, spread 0.01 (0.14)

Polymorph F1 at 900 K: F1-1 97%, F1-2 2.6%. That is 1.1 effective orderings, and the weights are the potential's.
volume: 12.83 Å³/atom, spread 0.02 (12.83)
r²SCAN+rVV10 gap: 0.096 eV, spread 0.007 (0.096)
r²SCAN+rVV10 direct gap: 0.117 eV, spread 0.004 (0.117)
net moment: 0.559 μB/atom
mean inverse hole mass: 0.18 per electron mass, spread 0.02 (0.18)
mean inverse electron mass: 0.14 per electron mass, spread 0.02 (0.14)

Polymorph F1 at 1050 K: F1-1 95%, F1-2 4.9%. That is 1.1 effective orderings, and the weights are the potential's.
volume: 12.83 Å³/atom, spread 0.03 (12.83)
r²SCAN+rVV10 gap: 0.095 eV, spread 0.010 (0.095)
r²SCAN+rVV10 direct gap: 0.117 eV, spread 0.005 (0.117)
net moment: 0.559 μB/atom
mean inverse hole mass: 0.18 per electron mass, spread 0.02 (0.18)
mean inverse electron mass: 0.14 per electron mass, spread 0.02 (0.14)

Polymorph F1 at 1200 K: F1-1 92%, F1-2 7.6%. That is 1.2 effective orderings, and the weights are the potential's.
volume: 12.83 Å³/atom, spread 0.04 (12.83)
r²SCAN+rVV10 gap: 0.094 eV, spread 0.013 (0.094)
r²SCAN+rVV10 direct gap: 0.116 eV, spread 0.007 (0.116)
net moment: 0.559 μB/atom
mean inverse hole mass: 0.18 per electron mass, spread 0.03 (0.18)
mean inverse electron mass: 0.14 per electron mass, spread 0.03 (0.14)

Polymorph F1 at 1500 K: F1-1 86%, F1-2 14%. That is 1.3 effective orderings, and the weights are the potential's.
volume: 12.84 Å³/atom, spread 0.05 (12.84)
r²SCAN+rVV10 gap: 0.090 eV, spread 0.016 (0.090)
r²SCAN+rVV10 direct gap: 0.115 eV, spread 0.009 (0.115)
net moment: 0.559 μB/atom
mean inverse hole mass: 0.17 per electron mass, spread 0.04 (0.17)
mean inverse electron mass: 0.13 per electron mass, spread 0.04 (0.13)

Polymorph F1 at 1800 K: F1-1 79%, F1-2 21%. That is 1.5 effective orderings, and the weights are the potential's.
volume: 12.85 Å³/atom, spread 0.06 (12.85)
r²SCAN+rVV10 gap: 0.087 eV, spread 0.019 (0.087)
r²SCAN+rVV10 direct gap: 0.113 eV, spread 0.010 (0.113)
net moment: 0.559 μB/atom
mean inverse hole mass: 0.16 per electron mass, spread 0.04 (0.16)
mean inverse electron mass: 0.12 per electron mass, spread 0.04 (0.12)

Polymorph F2 at 100 K: F2-1 100%. That is 1.0 effective orderings, and DFT moved practically none of the weight.
volume: 12.61 Å³/atom
r²SCAN+rVV10 gap: 0.440 eV
r²SCAN+rVV10 direct gap: 0.474 eV
net moment: 0.559 μB/atom
mean inverse hole mass: 0.12 per electron mass
mean inverse electron mass: 0.07 per electron mass

Polymorph F2 at 200 K: F2-1 100%. That is 1.0 effective orderings, and DFT moved practically none of the weight.
volume: 12.61 Å³/atom
r²SCAN+rVV10 gap: 0.440 eV
r²SCAN+rVV10 direct gap: 0.474 eV
net moment: 0.559 μB/atom
mean inverse hole mass: 0.12 per electron mass
mean inverse electron mass: 0.07 per electron mass

Polymorph F2 at 300 K: F2-1 100%. That is 1.0 effective orderings, and DFT moved practically none of the weight.
volume: 12.61 Å³/atom
r²SCAN+rVV10 gap: 0.440 eV
r²SCAN+rVV10 direct gap: 0.474 eV
net moment: 0.559 μB/atom
density of states at the Fermi level: 0.179 per eV and atom, for under 0.05% of the weight
mean inverse hole mass: 0.12 per electron mass
mean inverse electron mass: 0.07 per electron mass

Polymorph F2 at 450 K: F2-1 100%. That is 1.0 effective orderings, and DFT moved practically none of the weight.
volume: 12.61 Å³/atom, spread 0.00 (12.61)
r²SCAN+rVV10 gap: 0.440 eV, spread 0.001 (0.440)
r²SCAN+rVV10 direct gap: 0.474 eV
net moment: 0.559 μB/atom
density of states at the Fermi level: 0.179 per eV and atom, for under 0.05% of the weight
mean inverse hole mass: 0.12 per electron mass
mean inverse electron mass: 0.07 per electron mass

Polymorph F2 at 600 K: F2-1 100%. That is 1.0 effective orderings, and DFT moved under 0.05% of the weight.
volume: 12.61 Å³/atom, spread 0.00 (12.61)
r²SCAN+rVV10 gap: 0.440 eV, spread 0.004 (0.440)
r²SCAN+rVV10 direct gap: 0.474 eV
net moment: 0.559 μB/atom
density of states at the Fermi level: 0.179 per eV and atom, for under 0.05% of the weight
mean inverse hole mass: 0.12 per electron mass
mean inverse electron mass: 0.07 per electron mass

Polymorph F2 at 750 K: F2-1 100%. That is 1.0 effective orderings, and DFT moved under 0.05% of the weight.
volume: 12.61 Å³/atom, spread 0.00 (12.61)
r²SCAN+rVV10 gap: 0.440 eV, spread 0.009 (0.440)
r²SCAN+rVV10 direct gap: 0.474 eV
net moment: 0.559 μB/atom
density of states at the Fermi level: 0.179 per eV and atom, for under 0.05% of the weight
mean inverse hole mass: 0.12 per electron mass
mean inverse electron mass: 0.07 per electron mass

Polymorph F2 at 900 K: F2-1 100%. That is 1.0 effective orderings, and DFT moved 0.1% of the weight.
volume: 12.61 Å³/atom, spread 0.00 (12.61)
r²SCAN+rVV10 gap: 0.440 eV, spread 0.018 (0.440)
r²SCAN+rVV10 direct gap: 0.474 eV
net moment: 0.559 μB/atom
density of states at the Fermi level: 0.179 per eV and atom, over 0.2% of the weight
mean inverse hole mass: 0.12 per electron mass
mean inverse electron mass: 0.07 per electron mass

Polymorph F2 at 1050 K: F2-1 100%. That is 1.0 effective orderings, and DFT moved 0.3% of the weight.
volume: 12.61 Å³/atom, spread 0.01 (12.61)
share that is metallic: 0.00, spread 0.06 (0.00)
r²SCAN+rVV10 gap: 0.438 eV, spread 0.029 (0.440)
r²SCAN+rVV10 direct gap: 0.474 eV
net moment: 0.559 μB/atom
density of states at the Fermi level: 0.179 per eV and atom, over 0.4% of the weight
mean inverse hole mass: 0.12 per electron mass
mean inverse electron mass: 0.07 per electron mass

Polymorph F2 at 1200 K: F2-1 99%. That is 1.0 effective orderings, and DFT moved 0.5% of the weight.
volume: 12.61 Å³/atom, spread 0.01 (12.61)
share that is metallic: 0.01, spread 0.09 (0.00)
r²SCAN+rVV10 gap: 0.436 eV, spread 0.041 (0.439)
r²SCAN+rVV10 direct gap: 0.474 eV
net moment: 0.559 μB/atom
density of states at the Fermi level: 0.179 per eV and atom, over 0.9% of the weight
mean inverse hole mass: 0.12 per electron mass
mean inverse electron mass: 0.07 per electron mass

Polymorph F2 at 1500 K: F2-1 97%, F2-2 2.5%. That is 1.1 effective orderings, and DFT moved 1.3% of the weight.
volume: 12.61 Å³/atom, spread 0.01 (12.61)
share that is metallic: 0.03, spread 0.16 (0.01)
r²SCAN+rVV10 gap: 0.429 eV, spread 0.069 (0.435)
r²SCAN+rVV10 direct gap: 0.474 eV
net moment: 0.559 μB/atom
density of states at the Fermi level: 0.179 per eV and atom, over 2.5% of the weight
mean inverse hole mass: 0.12 per electron mass
mean inverse electron mass: 0.07 per electron mass

Polymorph F2 at 1800 K: F2-1 95%, F2-2 5.2%. That is 1.1 effective orderings, and DFT moved 2.3% of the weight.
volume: 12.61 Å³/atom, spread 0.02 (12.61)
share that is metallic: 0.05, spread 0.22 (0.03)
r²SCAN+rVV10 gap: 0.417 eV, spread 0.098 (0.427)
r²SCAN+rVV10 direct gap: 0.474 eV, over 95% of the weight
net moment: 0.559 μB/atom
density of states at the Fermi level: 0.179 per eV and atom, over 5.2% of the weight
mean inverse hole mass: 0.12 per electron mass, over 95% of the weight
mean inverse electron mass: 0.07 per electron mass, over 95% of the weight

Polymorph S52, which is taken as one ordered structure:
volume: 12.74 Å³/atom
r²SCAN+rVV10 gap: 0.231 eV
r²SCAN+rVV10 direct gap: 0.271 eV
net moment: 0.559 μB/atom
mean inverse hole mass: 0.10 per electron mass
mean inverse electron mass: 0.08 per electron mass

Polymorph S38, which is taken as one ordered structure:
volume: 12.78 Å³/atom
r²SCAN+rVV10 gap: 0.255 eV
r²SCAN+rVV10 direct gap: 0.290 eV
net moment: 0.559 μB/atom
mean inverse hole mass: 0.14 per electron mass
mean inverse electron mass: 0.07 per electron mass

Polymorph F3 at 100 K: F3-1 100%. That is 1.0 effective orderings, and DFT moved practically none of the weight.
volume: 13.29 Å³/atom, spread 0.00 (13.29)
r²SCAN+rVV10 gap: 0.656 eV, spread 0.000 (0.656)
r²SCAN+rVV10 direct gap: 0.698 eV, spread 0.000 (0.698)
net moment: 0.559 μB/atom
mean inverse hole mass: 0.13 per electron mass
mean inverse electron mass: 0.06 per electron mass

Polymorph F3 at 200 K: F3-1 99%. That is 1.0 effective orderings, and DFT moved 0.4% of the weight.
volume: 13.29 Å³/atom, spread 0.02 (13.29)
r²SCAN+rVV10 gap: 0.656 eV, spread 0.005 (0.656)
r²SCAN+rVV10 direct gap: 0.697 eV, spread 0.005 (0.697)
net moment: 0.559 μB/atom
mean inverse hole mass: 0.13 per electron mass, spread 0.00 (0.13)
mean inverse electron mass: 0.06 per electron mass, spread 0.00 (0.06)

Polymorph F3 at 300 K: F3-1 97%, F3-2 2.9%. That is 1.1 effective orderings, and DFT moved 1.9% of the weight.
volume: 13.28 Å³/atom, spread 0.05 (13.29)
r²SCAN+rVV10 gap: 0.654 eV, spread 0.013 (0.655)
r²SCAN+rVV10 direct gap: 0.695 eV, spread 0.013 (0.697)
net moment: 0.559 μB/atom
mean inverse hole mass: 0.13 per electron mass, spread 0.00 (0.13)
mean inverse electron mass: 0.06 per electron mass, spread 0.00 (0.06)

Polymorph F3 at 450 K: F3-1 91%, F3-2 9.1%. That is 1.2 effective orderings, and DFT moved 4.5% of the weight.
volume: 13.26 Å³/atom, spread 0.09 (13.28)
r²SCAN+rVV10 gap: 0.649 eV, spread 0.021 (0.653)
r²SCAN+rVV10 direct gap: 0.691 eV, spread 0.022 (0.694)
net moment: 0.559 μB/atom
mean inverse hole mass: 0.13 per electron mass, spread 0.00 (0.13)
mean inverse electron mass: 0.06 per electron mass, spread 0.00 (0.06)

Polymorph F3 at 600 K: F3-1 84%, F3-2 16%. That is 1.4 effective orderings, and DFT moved 6.1% of the weight.
volume: 13.24 Å³/atom, spread 0.12 (13.26)
r²SCAN+rVV10 gap: 0.644 eV, spread 0.027 (0.649)
r²SCAN+rVV10 direct gap: 0.685 eV, spread 0.028 (0.690)
net moment: 0.559 μB/atom
mean inverse hole mass: 0.13 per electron mass, spread 0.00 (0.13)
mean inverse electron mass: 0.06 per electron mass, spread 0.00 (0.06)

Polymorph F3 at 750 K: F3-1 78%, F3-2 22%. That is 1.5 effective orderings, and DFT moved 6.6% of the weight.
volume: 13.22 Å³/atom, spread 0.13 (13.24)
r²SCAN+rVV10 gap: 0.640 eV, spread 0.031 (0.644)
r²SCAN+rVV10 direct gap: 0.681 eV, spread 0.031 (0.686)
net moment: 0.559 μB/atom
mean inverse hole mass: 0.13 per electron mass, spread 0.00 (0.13)
mean inverse electron mass: 0.06 per electron mass, spread 0.00 (0.06)

Polymorph F3 at 900 K: F3-1 73%, F3-2 27%. That is 1.7 effective orderings, and DFT moved 6.7% of the weight.
volume: 13.21 Å³/atom, spread 0.14 (13.23)
r²SCAN+rVV10 gap: 0.636 eV, spread 0.033 (0.641)
r²SCAN+rVV10 direct gap: 0.677 eV, spread 0.034 (0.682)
net moment: 0.559 μB/atom
mean inverse hole mass: 0.13 per electron mass, spread 0.00 (0.13)
mean inverse electron mass: 0.06 per electron mass, spread 0.00 (0.06)

Polymorph F3 at 1050 K: F3-1 68%, F3-2 32%. That is 1.8 effective orderings, and DFT moved 6.4% of the weight.
volume: 13.19 Å³/atom, spread 0.15 (13.21)
r²SCAN+rVV10 gap: 0.632 eV, spread 0.035 (0.637)
r²SCAN+rVV10 direct gap: 0.673 eV, spread 0.035 (0.678)
net moment: 0.559 μB/atom
mean inverse hole mass: 0.13 per electron mass, spread 0.00 (0.13)
mean inverse electron mass: 0.06 per electron mass, spread 0.00 (0.06)

Polymorph F3 at 1200 K: F3-1 64%, F3-2 36%. That is 1.9 effective orderings, and DFT moved 6.0% of the weight.
volume: 13.18 Å³/atom, spread 0.15 (13.20)
r²SCAN+rVV10 gap: 0.629 eV, spread 0.036 (0.634)
r²SCAN+rVV10 direct gap: 0.670 eV, spread 0.036 (0.675)
net moment: 0.559 μB/atom
mean inverse hole mass: 0.13 per electron mass, spread 0.00 (0.13)
mean inverse electron mass: 0.06 per electron mass, spread 0.00 (0.06)

Polymorph F3 at 1500 K: F3-1 57%, F3-2 43%. That is 2.0 effective orderings, and DFT moved 5.3% of the weight.
volume: 13.16 Å³/atom, spread 0.16 (13.17)
r²SCAN+rVV10 gap: 0.624 eV, spread 0.037 (0.628)
r²SCAN+rVV10 direct gap: 0.665 eV, spread 0.037 (0.669)
net moment: 0.559 μB/atom
mean inverse hole mass: 0.13 per electron mass, spread 0.00 (0.13)
mean inverse electron mass: 0.06 per electron mass, spread 0.00 (0.06)

Polymorph F3 at 1800 K: F3-1 52%, F3-2 48%. That is 2.0 effective orderings, and DFT moved 4.5% of the weight.
volume: 13.14 Å³/atom, spread 0.16 (13.15)
r²SCAN+rVV10 gap: 0.620 eV, spread 0.037 (0.623)
r²SCAN+rVV10 direct gap: 0.661 eV, spread 0.038 (0.664)
net moment: 0.559 μB/atom
mean inverse hole mass: 0.13 per electron mass, spread 0.00 (0.13)
mean inverse electron mass: 0.06 per electron mass, spread 0.00 (0.06)

Polymorph S323, which is taken as one ordered structure:
volume: 13.03 Å³/atom
r²SCAN+rVV10 gap: 0.158 eV
r²SCAN+rVV10 direct gap: 0.158 eV
net moment: 0.559 μB/atom
mean inverse hole mass: 0.10 per electron mass
mean inverse electron mass: 0.17 per electron mass

Polymorph S197, which is taken as one ordered structure:
volume: 13.47 Å³/atom
r²SCAN+rVV10 gap: 0.285 eV
r²SCAN+rVV10 direct gap: 0.301 eV
net moment: 0.559 μB/atom
mean inverse hole mass: 0.10 per electron mass
mean inverse electron mass: 0.05 per electron mass

Polymorph S224, which is taken as one ordered structure:
volume: 13.27 Å³/atom
r²SCAN+rVV10 gap: 0.682 eV
r²SCAN+rVV10 direct gap: 0.712 eV
net moment: 0.559 μB/atom
mean inverse hole mass: 0.06 per electron mass
mean inverse electron mass: 0.03 per electron mass

Polymorph S607, which is taken as one ordered structure:
volume: 12.70 Å³/atom
r²SCAN+rVV10 gap: 0.521 eV
r²SCAN+rVV10 direct gap: 0.521 eV
net moment: 0.559 μB/atom
mean inverse hole mass: 0.07 per electron mass
mean inverse electron mass: 0.02 per electron mass

Polymorph S587, which is taken as one ordered structure:
volume: 12.84 Å³/atom
r²SCAN+rVV10 gap: 0.752 eV
r²SCAN+rVV10 direct gap: 0.765 eV
net moment: 0.559 μB/atom
mean inverse hole mass: 0.08 per electron mass
mean inverse electron mass: 0.02 per electron mass

Polymorph S546, which is taken as one ordered structure:
volume: 13.24 Å³/atom
r²SCAN+rVV10 gap: 0.434 eV
r²SCAN+rVV10 direct gap: 0.448 eV
net moment: 0.559 μB/atom
mean inverse hole mass: 0.08 per electron mass
mean inverse electron mass: 0.06 per electron mass

Polymorph S772, which is taken as one ordered structure:
volume: 13.27 Å³/atom
r²SCAN+rVV10 gap: 0.515 eV
r²SCAN+rVV10 direct gap: 0.515 eV
net moment: 0.559 μB/atom
mean inverse hole mass: 0.06 per electron mass
mean inverse electron mass: 0.03 per electron mass

The average r²SCAN+rVV10 gap of polymorph F1 at 900 K, as each ordering's share times its value:
F1-1: 0.9736 × 0.097 = 0.0946
F1-2: 0.0264 × 0.050 = 0.0013
The sum is 0.0960 over shares of 1.0000, which gives 0.096 eV.

The average r²SCAN+rVV10 gap of polymorph F3 at 300 K, as each ordering's share times its value:
F3-1: 0.9707 × 0.656 = 0.6369
F3-2: 0.0293 × 0.581 = 0.0171
The sum is 0.6539 over shares of 1.0000, which gives 0.654 eV.

The average r²SCAN+rVV10 gap of polymorph F3 at 900 K, as each ordering's share times its value:
F3-1: 0.7260 × 0.656 = 0.4763
F3-2: 0.2740 × 0.581 = 0.1593
The sum is 0.6356 over shares of 1.0000, which gives 0.636 eV.

The average r²SCAN+rVV10 gap of polymorph F2 at 900 K, as each ordering's share times its value:
F2-1: 0.9984 × 0.440 = 0.4395
F2-2: 0.0016 × 0.000 = 0.0000
The sum is 0.4395 over shares of 1.0000, which gives 0.439 eV.

The mean density of states of polymorph F1 at 300 K, per eV and atom, every 0.2 eV from -8 eV, with each ordering's valence top or Fermi level at 0:
0.69 0.67 0.66 0.83 0.91 1.03 1.04 1.12 1.19 1.11 1.04 1.11 1.15 1.24 1.47 1.71 1.77 1.44 0.75 0.25 0.06 0.14 0.16 0.12 0.02 0.00 0.08 0.31 0.48 0.52 0.31 0.06 0.00 0.00 0.01 0.24 0.62 0.52 0.36 0.40 0.22 0.12 0.14 0.27 0.18 0.06 0.39 0.34 0.33 0.34 0.30 0.30 0.36 0.41 0.54 0.35 0.20 0.06 0.10 0.39 0.28 0.22 0.23 0.30 0.32 0.25 0.21 0.24 0.12 0.07 0.06 0.05 0.11 0.06 0.11 0.09 0.11 0.11 0.11 0.11 0.12 0.13 0.18 0.19 0.18 0.18 0.19 0.24 0.25 0.25 0.24 0.27 0.29

The mean density of states of polymorph F1 at 900 K, per eV and atom, every 0.2 eV from -8 eV, with each ordering's valence top or Fermi level at 0:
0.69 0.67 0.67 0.83 0.92 1.03 1.04 1.12 1.18 1.10 1.04 1.11 1.15 1.24 1.47 1.71 1.76 1.44 0.75 0.25 0.06 0.14 0.16 0.12 0.02 0.00 0.08 0.31 0.48 0.52 0.31 0.06 0.00 0.00 0.02 0.24 0.62 0.52 0.36 0.40 0.22 0.11 0.14 0.27 0.18 0.06 0.38 0.34 0.34 0.34 0.30 0.30 0.37 0.41 0.54 0.35 0.20 0.06 0.10 0.38 0.28 0.22 0.23 0.30 0.32 0.25 0.22 0.24 0.12 0.07 0.06 0.05 0.11 0.06 0.11 0.09 0.11 0.11 0.11 0.11 0.13 0.13 0.18 0.19 0.18 0.18 0.19 0.24 0.25 0.25 0.24 0.27 0.29

The mean density of states of polymorph F3 at 300 K, per eV and atom, every 0.2 eV from -8 eV, with each ordering's valence top or Fermi level at 0:
0.60 0.65 0.65 0.73 0.83 0.92 0.98 0.99 1.04 1.00 0.98 0.92 0.98 1.09 1.18 1.32 1.40 1.31 1.22 1.01 0.74 0.57 0.26 0.13 0.14 0.09 0.01 0.14 0.18 0.24 0.46 0.58 0.29 0.04 0.17 0.09 0.01 0.14 0.56 0.92 0.43 0.01 0.00 0.09 0.17 0.15 0.09 0.24 0.38 0.32 0.39 0.57 0.52 0.55 0.36 0.25 0.34 0.31 0.22 0.32 0.22 0.29 0.29 0.34 0.24 0.15 0.15 0.11 0.13 0.15 0.10

The mean density of states of polymorph F3 at 900 K, per eV and atom, every 0.2 eV from -8 eV, with each ordering's valence top or Fermi level at 0:
0.59 0.64 0.66 0.75 0.83 0.91 0.98 0.99 1.03 1.00 0.99 0.92 0.98 1.09 1.19 1.32 1.39 1.30 1.24 1.01 0.71 0.53 0.26 0.15 0.14 0.08 0.01 0.14 0.19 0.27 0.47 0.56 0.27 0.05 0.18 0.08 0.01 0.18 0.56 0.91 0.39 0.01 0.01 0.10 0.17 0.15 0.09 0.26 0.38 0.33 0.39 0.56 0.51 0.56 0.36 0.26 0.34 0.30 0.23 0.31 0.23 0.30 0.29 0.33 0.23 0.15 0.14 0.12 0.13 0.14 0.10

The mean density of states of polymorph F2 at 300 K, per eV and atom, every 0.2 eV from -8 eV, with each ordering's valence top or Fermi level at 0:
0.69 0.72 0.88 0.87 0.86 0.96 0.92 0.99 1.02 1.03 0.94 0.91 1.05 1.24 1.33 1.36 1.33 1.18 1.00 0.59 0.37 0.25 0.21 0.25 0.28 0.17 0.03 0.03 0.27 0.42 0.55 0.33 0.10 0.12 0.09 0.04 0.52 0.59 0.52 0.27 0.13 0.01 0.16 0.12 0.00 0.06 0.44 0.48 0.41 0.48 0.48 0.46 0.37 0.43 0.46 0.20 0.15 0.22 0.28 0.30 0.35 0.29 0.29 0.22 0.16 0.08 0.13 0.20 0.10 0.08 0.03

The mean density of states of polymorph F2 at 900 K, per eV and atom, every 0.2 eV from -8 eV, with each ordering's valence top or Fermi level at 0:
0.69 0.72 0.88 0.87 0.86 0.96 0.92 0.99 1.02 1.03 0.94 0.91 1.05 1.24 1.33 1.36 1.33 1.18 1.00 0.59 0.37 0.24 0.21 0.25 0.28 0.17 0.03 0.03 0.27 0.42 0.55 0.33 0.10 0.12 0.09 0.04 0.52 0.59 0.52 0.27 0.13 0.01 0.16 0.12 0.00 0.06 0.44 0.48 0.41 0.48 0.48 0.46 0.37 0.43 0.46 0.20 0.15 0.22 0.28 0.30 0.35 0.29 0.29 0.22 0.16 0.09 0.13 0.20 0.10 0.08 0.03

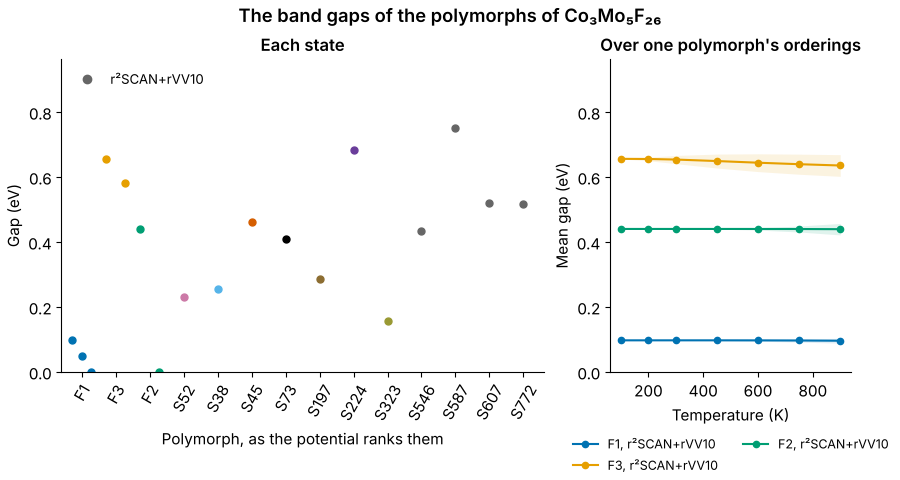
Left, the gaps of each polymorph's states that have DFT (a metal counts as 0); in r²SCAN+rVV10 F1 has 0.00 to 0.10 eV, counting the cell that began quasirandom. Right, each polymorph with shared sites averaged over its own static orderings alone, with their spread shaded. In r²SCAN+rVV10 F1 has 0.10 eV at 300 K and 0.10 at 900 K; F3 has 0.65 eV at 300 K and 0.64 at 900 K; F2 has 0.44 eV at 300 K and 0.44 at 900 K.

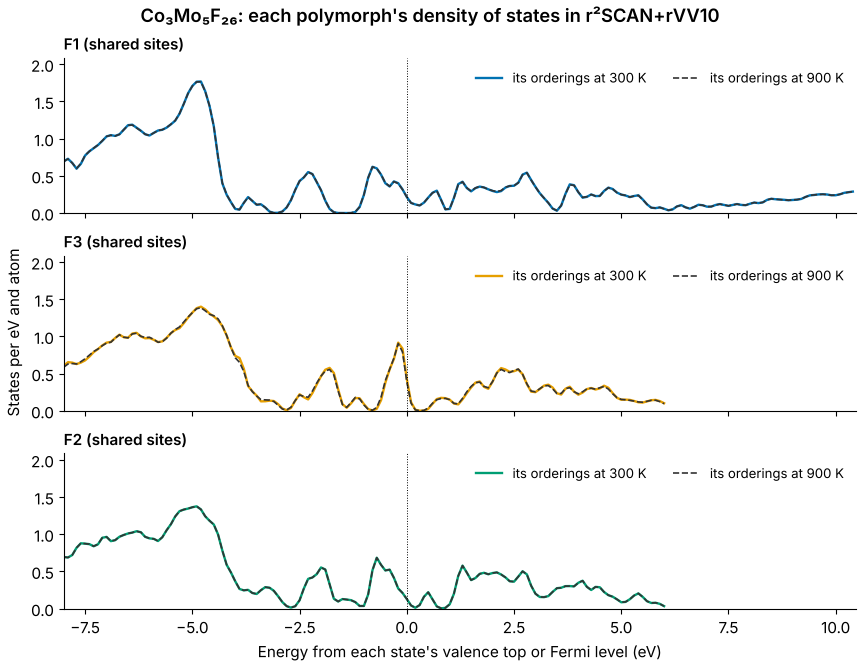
The density of states of F1, F3 and F2, the lowest 3 polymorphs in the potential at 300 K that have DFT. F1, F3 and F2 are each averaged over its own static orderings, as weighted at 300 and 900 K. Each state's valence top or Fermi level is put at 0, and each is smeared by 0.1 eV.
